# The melt: density, structure, diffusion, conductivity and viscosity: BaSrV3PbO9, polymorph F1

The nominal charges in BaSrV3PbO9 are Ba +2, Sr +2, V +4, Pb +2 and O -2.

Classical molecular dynamics of the melt in a learned interatomic potential, with diffusion from mean squared displacements and viscosity from the Green–Kubo relation. A melt has no memory of a polymorph, so this holds for the composition. The box holds 360 atoms for 82 ps, so the melt cannot part into two liquids or lose a gas as a real one might, and diffusion in so small a box is somewhat too slow. The nuclei are classical, and the potential has no explicit electrons.

A box of 360 atoms was melted at 2320 K and drawn out into a cube. Copies were run at 1.05, 1.2 and 1.35 times 1780 K, from which a slab of polymorph F1 showed signs of melting beside its melt in the runs on the crystal. The melting point may lie well below that. Each settled for 12 ps and was measured for 20 ps at zero pressure, and then ran for 50 ps at its mean volume with a weak thermostat. The time step was 2 fs.

A run is left out if it swelled to over 2.5 times the volume of the crystal at rest, as when something boils off, or if its volume drifted steadily by over 6% from the first three tenths of the measured stretch to the last three. So is any run hotter than one that swelled.

| T (K) | Volume over the crystal's | Drift (%) | Kept |
| --- | --- | --- | --- |
| 1870 | 1.66 ± 0.02 | 1.0 | yes |
| 2140 | 1.68 ± 0.02 | -2.9 | yes |
| 2400 | 1.73 ± 0.03 | -2.0 | yes |

## Density and heat capacity

The enthalpy is measured from the crystal at rest, whose volume is 11.53 Å³ per atom. Errors are from five blocks, and are doubled, since a melt's blocks are correlated. The density is 1.66054 × 48.598/V, where 48.598 is the mean atomic mass.

| T set (K) | T found (K) | Enthalpy (meV/atom) | V (Å³/atom) | Density (g/cm³) |
| --- | --- | --- | --- | --- |
| 1870 | 1890 | 676.8 ± 12.3 | 19.11 ± 0.23 | 4.224 ± 0.051 |
| 2140 | 2171 | 770.2 ± 5.4 | 19.37 ± 0.27 | 4.166 ± 0.059 |
| 2400 | 2407 | 845.8 ± 18.7 | 19.98 ± 0.31 | 4.039 ± 0.062 |

A melt that is still settling, or boiling, shows a drift. These are successive tenths of each measured stretch, as the enthalpy and V.

| Tenth | 1870 K | 2140 K | 2400 K |
| --- | --- | --- | --- |
| 1 | 690.8, 19.26 | 764.7, 19.86 | 875.5, 20.53 |
| 2 | 679.8, 19.15 | 772.2, 19.80 | 868.1, 20.53 |
| 3 | 660.2, 19.04 | 759.5, 19.46 | 835.3, 20.09 |
| 4 | 693.0, 19.19 | 774.0, 19.08 | 844.3, 19.52 |
| 5 | 710.6, 18.93 | 773.7, 19.29 | 831.5, 19.41 |
| 6 | 679.2, 18.41 | 775.0, 19.46 | 850.2, 19.94 |
| 7 | 671.0, 19.07 | 765.7, 19.35 | 814.0, 19.86 |
| 8 | 655.9, 19.31 | 790.8, 19.46 | 819.9, 19.72 |
| 9 | 656.8, 19.34 | 770.8, 19.11 | 846.8, 19.92 |
| 10 | 670.4, 19.36 | 755.5, 18.84 | 871.9, 20.29 |

A straight line's slope is Σ (T − T̄) y / Σ (T − T̄)², with the temperatures found, and its error is from the points' errors or their scatter, whichever is larger. With y = ln V the expansion is 11.43/133982 = 85 ± 38 × 10⁻⁶/K, and with y the enthalpy the heat capacity is 43820/133982 = 0.3271 meV/K per atom, or 3.80 ± 0.50 k.

## Structure

g(r) is the density of one element's atoms at a distance r from another's, over their mean density. It was gathered in steps of 0.05 Å, and is printed in steps of 0.1 Å from the first that isn't empty.

At 1870 K:

| r (Å) | O–O | O–V | O–Sr | O–Ba | O–Pb | V–V | V–Sr | V–Ba | V–Pb | Sr–Sr | Sr–Ba | Sr–Pb | Ba–Ba | Ba–Pb | Pb–Pb |
| --- | --- | --- | --- | --- | --- | --- | --- | --- | --- | --- | --- | --- | --- | --- | --- |
| 1.45 | 0 | 0.03 | 0 | 0 | 0 | 0 | 0 | 0 | 0 | 0 | 0 | 0 | 0 | 0 | 0 |
| 1.55 | 0 | 1.67 | 0 | 0 | 0 | 0 | 0 | 0 | 0 | 0 | 0 | 0 | 0 | 0 | 0 |
| 1.65 | 0 | 7.82 | 0 | 0 | 0 | 0 | 0 | 0 | 0 | 0 | 0 | 0 | 0 | 0 | 0 |
| 1.75 | 0 | 9.48 | 0 | 0 | 0 | 0 | 0 | 0 | 0 | 0 | 0 | 0 | 0 | 0 | 0 |
| 1.85 | 0 | 6.06 | 0 | 0 | 0.01 | 0 | 0 | 0 | 0 | 0 | 0 | 0 | 0 | 0 | 0 |
| 1.95 | 0 | 3.46 | 0.01 | 0 | 0.13 | 0 | 0 | 0 | 0 | 0 | 0 | 0 | 0 | 0 | 0 |
| 2.05 | 0 | 1.90 | 0.11 | 0 | 0.45 | 0 | 0 | 0 | 0 | 0 | 0 | 0 | 0 | 0 | 0 |
| 2.15 | 0.02 | 0.95 | 0.67 | 0.07 | 0.82 | 0 | 0 | 0 | 0 | 0 | 0 | 0 | 0 | 0 | 0 |
| 2.25 | 0.10 | 0.47 | 1.80 | 0.38 | 1.07 | 0.01 | 0 | 0 | 0 | 0 | 0 | 0 | 0 | 0 | 0 |
| 2.35 | 0.29 | 0.28 | 2.74 | 1.04 | 1.12 | 0.05 | 0 | 0 | 0 | 0 | 0 | 0 | 0 | 0 | 0 |
| 2.45 | 0.71 | 0.20 | 3.28 | 1.87 | 0.99 | 0.17 | 0 | 0 | 0 | 0 | 0 | 0 | 0 | 0 | 0 |
| 2.55 | 1.32 | 0.14 | 3.08 | 2.54 | 0.98 | 0.33 | 0 | 0 | 0.02 | 0 | 0 | 0 | 0 | 0 | 0.12 |
| 2.65 | 1.95 | 0.14 | 2.62 | 2.81 | 0.78 | 0.64 | 0.01 | 0 | 0.06 | 0 | 0 | 0 | 0 | 0 | 0.49 |
| 2.75 | 2.40 | 0.15 | 2.12 | 2.48 | 0.75 | 0.91 | 0.04 | 0 | 0.14 | 0 | 0 | 0 | 0 | 0 | 2.02 |
| 2.85 | 2.46 | 0.18 | 1.77 | 2.25 | 0.75 | 1.19 | 0.20 | 0.02 | 0.23 | 0 | 0 | 0.01 | 0 | 0 | 3.66 |
| 2.95 | 2.21 | 0.21 | 1.35 | 1.96 | 0.70 | 1.25 | 0.50 | 0.08 | 0.48 | 0 | 0 | 0.02 | 0 | 0.02 | 5.30 |
| 3.05 | 1.81 | 0.27 | 1.16 | 1.55 | 0.67 | 1.44 | 1.12 | 0.35 | 0.55 | 0 | 0.01 | 0.10 | 0 | 0.04 | 6.22 |
| 3.15 | 1.47 | 0.33 | 0.93 | 1.34 | 0.66 | 1.52 | 1.65 | 0.69 | 0.82 | 0.09 | 0.01 | 0.12 | 0.02 | 0.09 | 7.55 |
| 3.25 | 1.18 | 0.42 | 0.81 | 1.17 | 0.65 | 1.56 | 2.16 | 1.33 | 0.98 | 0.12 | 0.04 | 0.27 | 0 | 0.17 | 6.00 |
| 3.35 | 1.04 | 0.52 | 0.71 | 0.98 | 0.65 | 1.65 | 2.69 | 1.77 | 1.18 | 0.16 | 0.10 | 0.45 | 0.01 | 0.26 | 6.76 |
| 3.45 | 0.91 | 0.61 | 0.70 | 0.87 | 0.65 | 1.65 | 2.86 | 2.40 | 1.25 | 0.35 | 0.22 | 0.56 | 0.10 | 0.34 | 5.59 |
| 3.55 | 0.86 | 0.71 | 0.67 | 0.84 | 0.68 | 1.36 | 2.74 | 2.67 | 1.17 | 0.55 | 0.31 | 0.68 | 0.16 | 0.49 | 4.84 |
| 3.65 | 0.83 | 0.80 | 0.70 | 0.75 | 0.68 | 1.10 | 2.75 | 2.97 | 1.28 | 0.75 | 0.61 | 0.92 | 0.37 | 0.55 | 4.02 |
| 3.75 | 0.76 | 0.92 | 0.66 | 0.73 | 0.63 | 0.75 | 2.67 | 2.86 | 1.29 | 1.05 | 0.83 | 0.91 | 0.43 | 0.84 | 3.48 |
| 3.85 | 0.78 | 1.02 | 0.73 | 0.74 | 0.74 | 0.58 | 2.54 | 2.68 | 1.23 | 1.36 | 0.91 | 0.97 | 0.67 | 0.84 | 3.28 |
| 3.95 | 0.76 | 1.09 | 0.78 | 0.75 | 0.73 | 0.49 | 2.28 | 2.47 | 1.13 | 1.56 | 1.18 | 1.07 | 0.99 | 0.84 | 2.69 |
| 4.05 | 0.76 | 1.16 | 0.82 | 0.75 | 0.71 | 0.47 | 1.97 | 2.35 | 1.12 | 1.81 | 1.52 | 0.96 | 0.93 | 0.97 | 2.61 |
| 4.15 | 0.75 | 1.22 | 0.90 | 0.82 | 0.76 | 0.45 | 1.69 | 2.03 | 0.95 | 1.77 | 1.64 | 1.18 | 1.37 | 0.96 | 2.37 |
| 4.25 | 0.77 | 1.30 | 0.99 | 0.88 | 0.74 | 0.50 | 1.39 | 1.87 | 0.91 | 1.84 | 1.66 | 0.97 | 1.41 | 0.95 | 2.09 |
| 4.35 | 0.79 | 1.28 | 1.04 | 0.93 | 0.81 | 0.53 | 1.10 | 1.50 | 0.91 | 1.68 | 1.75 | 1.07 | 1.53 | 0.97 | 2.05 |
| 4.45 | 0.83 | 1.32 | 1.13 | 1.00 | 0.81 | 0.60 | 0.90 | 1.39 | 0.72 | 1.51 | 1.72 | 1.00 | 1.73 | 0.94 | 1.99 |
| 4.55 | 0.85 | 1.32 | 1.23 | 1.06 | 0.85 | 0.64 | 0.72 | 1.06 | 0.76 | 1.57 | 1.80 | 0.99 | 1.56 | 0.81 | 1.67 |
| 4.65 | 0.89 | 1.26 | 1.28 | 1.14 | 0.90 | 0.76 | 0.64 | 0.96 | 0.66 | 1.36 | 1.56 | 0.96 | 1.67 | 0.81 | 1.47 |
| 4.75 | 0.95 | 1.19 | 1.30 | 1.22 | 0.90 | 0.85 | 0.64 | 0.83 | 0.67 | 1.31 | 1.60 | 0.86 | 1.69 | 0.82 | 1.48 |
| 4.85 | 0.99 | 1.08 | 1.34 | 1.29 | 0.91 | 0.89 | 0.62 | 0.73 | 0.67 | 1.39 | 1.47 | 0.79 | 1.50 | 0.73 | 1.66 |
| 4.95 | 1.06 | 1.05 | 1.33 | 1.29 | 0.91 | 0.94 | 0.53 | 0.65 | 0.70 | 1.14 | 1.26 | 0.71 | 1.33 | 0.72 | 1.56 |
| 5.05 | 1.08 | 0.98 | 1.29 | 1.33 | 0.91 | 1.00 | 0.54 | 0.67 | 0.65 | 0.83 | 1.27 | 0.78 | 1.25 | 0.80 | 1.58 |
| 5.15 | 1.15 | 0.92 | 1.25 | 1.32 | 0.95 | 1.12 | 0.52 | 0.55 | 0.71 | 0.95 | 1.15 | 0.80 | 1.13 | 0.79 | 1.68 |
| 5.25 | 1.15 | 0.92 | 1.13 | 1.26 | 0.92 | 1.18 | 0.59 | 0.63 | 0.71 | 0.95 | 1.11 | 0.80 | 1.08 | 0.67 | 1.52 |
| 5.35 | 1.18 | 0.92 | 1.05 | 1.18 | 0.91 | 1.15 | 0.58 | 0.64 | 0.70 | 0.76 | 1.05 | 0.83 | 1.16 | 0.65 | 1.79 |
| 5.45 | 1.17 | 0.93 | 1.01 | 1.11 | 0.88 | 1.21 | 0.61 | 0.59 | 0.67 | 0.78 | 0.96 | 0.75 | 1.10 | 0.65 | 1.59 |
| 5.55 | 1.16 | 0.94 | 0.96 | 1.07 | 0.88 | 1.20 | 0.66 | 0.65 | 0.71 | 0.66 | 0.90 | 0.74 | 0.92 | 0.69 | 1.58 |
| 5.65 | 1.15 | 0.94 | 0.88 | 0.97 | 0.88 | 1.24 | 0.65 | 0.68 | 0.75 | 0.80 | 0.92 | 0.81 | 0.90 | 0.69 | 1.75 |
| 5.75 | 1.13 | 0.96 | 0.85 | 0.94 | 0.86 | 1.26 | 0.75 | 0.74 | 0.80 | 0.82 | 0.90 | 0.82 | 0.77 | 0.68 | 1.54 |
| 5.85 | 1.10 | 0.98 | 0.83 | 0.93 | 0.87 | 1.26 | 0.79 | 0.76 | 0.82 | 0.79 | 0.83 | 0.74 | 0.92 | 0.74 | 1.50 |
| 5.95 | 1.05 | 1.00 | 0.83 | 0.90 | 0.88 | 1.25 | 0.81 | 0.81 | 0.91 | 0.90 | 0.84 | 0.78 | 0.91 | 0.70 | 1.86 |

At 2140 K:

| r (Å) | O–O | O–V | O–Sr | O–Ba | O–Pb | V–V | V–Sr | V–Ba | V–Pb | Sr–Sr | Sr–Ba | Sr–Pb | Ba–Ba | Ba–Pb | Pb–Pb |
| --- | --- | --- | --- | --- | --- | --- | --- | --- | --- | --- | --- | --- | --- | --- | --- |
| 1.45 | 0 | 0.05 | 0 | 0 | 0 | 0 | 0 | 0 | 0 | 0 | 0 | 0 | 0 | 0 | 0 |
| 1.55 | 0 | 1.89 | 0 | 0 | 0 | 0 | 0 | 0 | 0 | 0 | 0 | 0 | 0 | 0 | 0 |
| 1.65 | 0 | 7.90 | 0 | 0 | 0 | 0 | 0 | 0 | 0 | 0 | 0 | 0 | 0 | 0 | 0 |
| 1.75 | 0 | 9.22 | 0 | 0 | 0 | 0 | 0 | 0 | 0 | 0 | 0 | 0 | 0 | 0 | 0 |
| 1.85 | 0 | 6.22 | 0 | 0 | 0.01 | 0 | 0 | 0 | 0 | 0 | 0 | 0 | 0 | 0 | 0 |
| 1.95 | 0 | 3.47 | 0.02 | 0 | 0.13 | 0 | 0 | 0 | 0 | 0 | 0 | 0 | 0 | 0 | 0 |
| 2.05 | 0 | 1.84 | 0.18 | 0.01 | 0.44 | 0 | 0 | 0 | 0 | 0 | 0 | 0 | 0 | 0 | 0 |
| 2.15 | 0.03 | 0.93 | 0.74 | 0.08 | 0.76 | 0 | 0 | 0 | 0 | 0 | 0 | 0 | 0 | 0 | 0 |
| 2.25 | 0.11 | 0.48 | 1.80 | 0.46 | 0.99 | 0.02 | 0 | 0 | 0 | 0 | 0 | 0 | 0 | 0 | 0 |
| 2.35 | 0.34 | 0.29 | 2.83 | 1.13 | 1.04 | 0.07 | 0 | 0 | 0 | 0 | 0 | 0 | 0 | 0 | 0 |
| 2.45 | 0.77 | 0.21 | 3.20 | 1.98 | 1.02 | 0.14 | 0 | 0 | 0 | 0 | 0 | 0 | 0 | 0 | 0 |
| 2.55 | 1.39 | 0.17 | 2.98 | 2.47 | 0.87 | 0.33 | 0.01 | 0 | 0.03 | 0 | 0 | 0 | 0 | 0 | 0.12 |
| 2.65 | 2.00 | 0.16 | 2.61 | 2.58 | 0.79 | 0.49 | 0 | 0 | 0.06 | 0 | 0 | 0 | 0 | 0 | 0.87 |
| 2.75 | 2.32 | 0.19 | 2.09 | 2.52 | 0.68 | 0.98 | 0.08 | 0.01 | 0.14 | 0 | 0 | 0.01 | 0 | 0 | 2.07 |
| 2.85 | 2.39 | 0.19 | 1.73 | 2.16 | 0.68 | 1.10 | 0.23 | 0.03 | 0.29 | 0 | 0 | 0 | 0 | 0 | 4.17 |
| 2.95 | 2.18 | 0.25 | 1.37 | 1.88 | 0.63 | 1.37 | 0.57 | 0.10 | 0.41 | 0 | 0 | 0.02 | 0 | 0.01 | 5.95 |
| 3.05 | 1.82 | 0.29 | 1.10 | 1.54 | 0.64 | 1.44 | 1.09 | 0.38 | 0.61 | 0.07 | 0.01 | 0.07 | 0 | 0.05 | 6.63 |
| 3.15 | 1.46 | 0.38 | 0.99 | 1.29 | 0.64 | 1.56 | 1.63 | 0.82 | 0.80 | 0.11 | 0.02 | 0.12 | 0.02 | 0.14 | 7.53 |
| 3.25 | 1.22 | 0.44 | 0.87 | 1.13 | 0.60 | 1.50 | 2.27 | 1.31 | 0.90 | 0.06 | 0.06 | 0.20 | 0.03 | 0.26 | 7.42 |
| 3.35 | 1.04 | 0.51 | 0.78 | 1.04 | 0.63 | 1.67 | 2.55 | 1.87 | 1.13 | 0.42 | 0.15 | 0.27 | 0.03 | 0.31 | 5.48 |
| 3.45 | 0.93 | 0.64 | 0.70 | 0.90 | 0.65 | 1.62 | 2.77 | 2.34 | 1.17 | 0.43 | 0.24 | 0.32 | 0.13 | 0.54 | 5.25 |
| 3.55 | 0.84 | 0.70 | 0.71 | 0.82 | 0.65 | 1.35 | 2.73 | 2.54 | 1.22 | 0.60 | 0.31 | 0.61 | 0.13 | 0.78 | 4.74 |
| 3.65 | 0.82 | 0.80 | 0.70 | 0.78 | 0.62 | 1.07 | 2.82 | 2.69 | 1.26 | 0.84 | 0.57 | 0.66 | 0.28 | 0.70 | 4.26 |
| 3.75 | 0.77 | 0.91 | 0.70 | 0.74 | 0.63 | 0.80 | 2.71 | 2.75 | 1.26 | 1.35 | 0.85 | 0.57 | 0.43 | 0.80 | 4.17 |
| 3.85 | 0.76 | 1.01 | 0.73 | 0.73 | 0.67 | 0.61 | 2.59 | 2.45 | 1.11 | 1.37 | 1.12 | 0.78 | 0.72 | 0.90 | 3.47 |
| 3.95 | 0.75 | 1.10 | 0.81 | 0.73 | 0.69 | 0.54 | 2.27 | 2.32 | 1.10 | 1.70 | 1.15 | 0.70 | 0.76 | 1.02 | 3.00 |
| 4.05 | 0.76 | 1.14 | 0.86 | 0.78 | 0.74 | 0.46 | 2.05 | 2.34 | 1.00 | 1.49 | 1.34 | 0.70 | 0.95 | 0.93 | 2.69 |
| 4.15 | 0.77 | 1.24 | 0.93 | 0.83 | 0.74 | 0.50 | 1.64 | 2.07 | 0.91 | 1.78 | 1.42 | 0.81 | 1.24 | 1.19 | 2.56 |
| 4.25 | 0.79 | 1.28 | 1.03 | 0.84 | 0.72 | 0.47 | 1.44 | 1.83 | 0.84 | 1.64 | 1.69 | 0.74 | 1.29 | 1.16 | 2.16 |
| 4.35 | 0.81 | 1.33 | 1.05 | 0.91 | 0.79 | 0.61 | 1.17 | 1.49 | 0.71 | 1.64 | 1.80 | 0.77 | 1.40 | 1.08 | 2.09 |
| 4.45 | 0.84 | 1.31 | 1.13 | 0.99 | 0.80 | 0.63 | 0.97 | 1.34 | 0.73 | 1.82 | 1.70 | 0.71 | 1.44 | 1.02 | 1.92 |
| 4.55 | 0.86 | 1.29 | 1.28 | 1.07 | 0.81 | 0.68 | 0.80 | 1.04 | 0.76 | 1.47 | 1.59 | 0.65 | 1.51 | 1.07 | 2.09 |
| 4.65 | 0.92 | 1.22 | 1.29 | 1.15 | 0.84 | 0.79 | 0.76 | 0.96 | 0.72 | 1.58 | 1.56 | 0.67 | 1.50 | 0.95 | 1.90 |
| 4.75 | 0.95 | 1.16 | 1.32 | 1.18 | 0.86 | 0.77 | 0.66 | 0.80 | 0.66 | 1.54 | 1.51 | 0.72 | 1.55 | 0.95 | 1.88 |
| 4.85 | 1.02 | 1.07 | 1.34 | 1.22 | 0.90 | 0.82 | 0.62 | 0.73 | 0.65 | 1.35 | 1.35 | 0.63 | 1.54 | 0.92 | 1.71 |
| 4.95 | 1.06 | 1.04 | 1.33 | 1.28 | 0.91 | 0.92 | 0.59 | 0.66 | 0.66 | 1.19 | 1.38 | 0.59 | 1.14 | 0.84 | 2.05 |
| 5.05 | 1.09 | 0.98 | 1.35 | 1.31 | 0.92 | 0.97 | 0.58 | 0.68 | 0.72 | 1.23 | 1.26 | 0.66 | 1.19 | 0.82 | 1.78 |
| 5.15 | 1.13 | 0.95 | 1.27 | 1.28 | 0.88 | 0.98 | 0.64 | 0.65 | 0.70 | 1.06 | 1.18 | 0.56 | 1.09 | 0.81 | 1.76 |
| 5.25 | 1.16 | 0.92 | 1.17 | 1.25 | 0.86 | 1.08 | 0.60 | 0.62 | 0.71 | 1.07 | 1.14 | 0.62 | 1.19 | 0.79 | 1.82 |
| 5.35 | 1.16 | 0.92 | 1.09 | 1.17 | 0.86 | 1.17 | 0.63 | 0.62 | 0.71 | 0.97 | 1.11 | 0.52 | 1.02 | 0.82 | 1.89 |
| 5.45 | 1.15 | 0.93 | 1.01 | 1.13 | 0.85 | 1.19 | 0.69 | 0.66 | 0.77 | 0.97 | 1.05 | 0.59 | 0.88 | 0.79 | 1.91 |
| 5.55 | 1.15 | 0.94 | 0.96 | 1.06 | 0.87 | 1.20 | 0.72 | 0.67 | 0.76 | 0.93 | 0.98 | 0.59 | 0.98 | 0.76 | 1.84 |
| 5.65 | 1.15 | 0.94 | 0.92 | 1.00 | 0.88 | 1.24 | 0.72 | 0.72 | 0.77 | 0.84 | 0.90 | 0.60 | 0.81 | 0.71 | 1.63 |
| 5.75 | 1.11 | 0.97 | 0.90 | 0.95 | 0.84 | 1.24 | 0.76 | 0.71 | 0.79 | 1.02 | 0.88 | 0.65 | 0.87 | 0.70 | 1.73 |
| 5.85 | 1.08 | 0.99 | 0.89 | 0.92 | 0.88 | 1.26 | 0.90 | 0.74 | 0.82 | 0.92 | 0.96 | 0.61 | 0.82 | 0.72 | 1.85 |
| 5.95 | 1.07 | 1.01 | 0.85 | 0.88 | 0.88 | 1.24 | 0.93 | 0.82 | 0.88 | 0.99 | 0.94 | 0.64 | 0.85 | 0.91 | 1.76 |

At 2400 K:

| r (Å) | O–O | O–V | O–Sr | O–Ba | O–Pb | V–V | V–Sr | V–Ba | V–Pb | Sr–Sr | Sr–Ba | Sr–Pb | Ba–Ba | Ba–Pb | Pb–Pb |
| --- | --- | --- | --- | --- | --- | --- | --- | --- | --- | --- | --- | --- | --- | --- | --- |
| 1.45 | 0 | 0.10 | 0 | 0 | 0 | 0 | 0 | 0 | 0 | 0 | 0 | 0 | 0 | 0 | 0 |
| 1.55 | 0 | 2.12 | 0 | 0 | 0 | 0 | 0 | 0 | 0 | 0 | 0 | 0 | 0 | 0 | 0 |
| 1.65 | 0 | 7.66 | 0 | 0 | 0 | 0 | 0 | 0 | 0 | 0 | 0 | 0 | 0 | 0 | 0 |
| 1.75 | 0 | 9.10 | 0 | 0 | 0 | 0 | 0 | 0 | 0 | 0 | 0 | 0 | 0 | 0 | 0 |
| 1.85 | 0 | 6.09 | 0 | 0 | 0.03 | 0 | 0 | 0 | 0 | 0 | 0 | 0 | 0 | 0 | 0 |
| 1.95 | 0 | 3.48 | 0.03 | 0 | 0.26 | 0 | 0 | 0 | 0 | 0 | 0 | 0 | 0 | 0 | 0 |
| 2.05 | 0.01 | 1.92 | 0.27 | 0.03 | 0.71 | 0 | 0 | 0 | 0 | 0 | 0 | 0 | 0 | 0 | 0 |
| 2.15 | 0.04 | 1.08 | 0.90 | 0.14 | 1.10 | 0.01 | 0 | 0 | 0 | 0 | 0 | 0 | 0 | 0 | 0 |
| 2.25 | 0.14 | 0.60 | 1.91 | 0.54 | 1.29 | 0.04 | 0 | 0 | 0 | 0 | 0 | 0 | 0 | 0 | 0 |
| 2.35 | 0.40 | 0.35 | 2.65 | 1.30 | 1.34 | 0.10 | 0 | 0 | 0 | 0 | 0 | 0 | 0 | 0 | 0 |
| 2.45 | 0.79 | 0.27 | 3.08 | 1.94 | 1.18 | 0.26 | 0 | 0 | 0.01 | 0 | 0 | 0 | 0 | 0 | 0 |
| 2.55 | 1.36 | 0.19 | 2.75 | 2.40 | 1.06 | 0.38 | 0 | 0 | 0.04 | 0 | 0 | 0 | 0 | 0 | 0.27 |
| 2.65 | 1.87 | 0.18 | 2.40 | 2.56 | 1.06 | 0.61 | 0.01 | 0 | 0.10 | 0 | 0 | 0 | 0 | 0 | 0.72 |
| 2.75 | 2.19 | 0.20 | 1.98 | 2.28 | 0.88 | 0.87 | 0.11 | 0.02 | 0.32 | 0 | 0 | 0.01 | 0 | 0 | 1.30 |
| 2.85 | 2.27 | 0.20 | 1.64 | 2.10 | 0.90 | 1.04 | 0.28 | 0.04 | 0.41 | 0 | 0 | 0.05 | 0 | 0 | 2.76 |
| 2.95 | 2.08 | 0.26 | 1.36 | 1.75 | 0.76 | 1.17 | 0.63 | 0.18 | 0.65 | 0.02 | 0 | 0.05 | 0 | 0.03 | 3.87 |
| 3.05 | 1.75 | 0.30 | 1.10 | 1.50 | 0.74 | 1.32 | 1.23 | 0.45 | 0.89 | 0.07 | 0.01 | 0.21 | 0 | 0.12 | 4.13 |
| 3.15 | 1.48 | 0.35 | 0.96 | 1.30 | 0.73 | 1.47 | 1.67 | 0.89 | 1.12 | 0.14 | 0.06 | 0.34 | 0.02 | 0.13 | 4.66 |
| 3.25 | 1.24 | 0.41 | 0.83 | 1.13 | 0.74 | 1.62 | 2.07 | 1.37 | 1.15 | 0.26 | 0.08 | 0.56 | 0.01 | 0.20 | 4.38 |
| 3.35 | 1.05 | 0.51 | 0.80 | 1.01 | 0.75 | 1.56 | 2.47 | 1.95 | 1.34 | 0.23 | 0.14 | 0.62 | 0.07 | 0.40 | 4.33 |
| 3.45 | 0.93 | 0.59 | 0.74 | 0.88 | 0.71 | 1.45 | 2.48 | 2.35 | 1.37 | 0.53 | 0.29 | 0.83 | 0.17 | 0.59 | 3.39 |
| 3.55 | 0.87 | 0.69 | 0.67 | 0.84 | 0.75 | 1.36 | 2.51 | 2.31 | 1.42 | 0.75 | 0.55 | 0.93 | 0.29 | 0.73 | 3.12 |
| 3.65 | 0.79 | 0.78 | 0.76 | 0.81 | 0.74 | 1.05 | 2.60 | 2.56 | 1.48 | 0.87 | 0.68 | 1.15 | 0.45 | 0.66 | 3.10 |
| 3.75 | 0.79 | 0.88 | 0.68 | 0.77 | 0.73 | 0.91 | 2.57 | 2.62 | 1.51 | 1.11 | 0.72 | 1.23 | 0.49 | 1.00 | 2.70 |
| 3.85 | 0.78 | 0.92 | 0.76 | 0.77 | 0.79 | 0.70 | 2.36 | 2.44 | 1.41 | 1.27 | 0.98 | 1.37 | 0.71 | 0.93 | 2.39 |
| 3.95 | 0.75 | 1.04 | 0.78 | 0.79 | 0.77 | 0.53 | 2.20 | 2.47 | 1.25 | 1.15 | 1.12 | 1.32 | 0.94 | 1.00 | 2.52 |
| 4.05 | 0.77 | 1.11 | 0.88 | 0.79 | 0.80 | 0.48 | 1.94 | 2.20 | 1.26 | 1.53 | 1.32 | 1.38 | 1.13 | 1.00 | 1.77 |
| 4.15 | 0.77 | 1.18 | 0.92 | 0.83 | 0.82 | 0.45 | 1.61 | 1.95 | 1.04 | 1.42 | 1.36 | 1.21 | 1.21 | 1.11 | 1.90 |
| 4.25 | 0.77 | 1.21 | 0.93 | 0.88 | 0.85 | 0.44 | 1.38 | 1.70 | 0.95 | 1.45 | 1.47 | 1.11 | 1.27 | 1.23 | 1.82 |
| 4.35 | 0.80 | 1.25 | 1.00 | 0.89 | 0.88 | 0.58 | 1.13 | 1.50 | 0.88 | 1.47 | 1.52 | 1.19 | 1.36 | 1.17 | 1.65 |
| 4.45 | 0.82 | 1.27 | 1.07 | 0.98 | 0.94 | 0.59 | 0.94 | 1.35 | 0.94 | 1.56 | 1.55 | 1.03 | 1.45 | 0.95 | 1.69 |
| 4.55 | 0.87 | 1.24 | 1.15 | 1.05 | 0.94 | 0.63 | 0.79 | 1.14 | 0.75 | 1.45 | 1.46 | 1.14 | 1.31 | 1.00 | 1.63 |
| 4.65 | 0.89 | 1.20 | 1.21 | 1.11 | 0.98 | 0.69 | 0.74 | 1.02 | 0.75 | 1.25 | 1.28 | 1.00 | 1.39 | 0.94 | 1.41 |
| 4.75 | 0.95 | 1.14 | 1.26 | 1.17 | 0.97 | 0.72 | 0.70 | 0.90 | 0.75 | 1.23 | 1.41 | 1.02 | 1.44 | 0.92 | 1.40 |
| 4.85 | 0.97 | 1.08 | 1.31 | 1.24 | 1.04 | 0.80 | 0.68 | 0.81 | 0.72 | 1.36 | 1.26 | 0.93 | 1.50 | 0.85 | 1.17 |
| 4.95 | 1.03 | 1.04 | 1.32 | 1.28 | 1.00 | 0.87 | 0.61 | 0.75 | 0.72 | 1.19 | 1.15 | 0.91 | 1.42 | 0.91 | 1.38 |
| 5.05 | 1.08 | 0.97 | 1.25 | 1.26 | 1.00 | 0.92 | 0.62 | 0.68 | 0.73 | 1.18 | 1.18 | 0.85 | 1.38 | 0.70 | 1.35 |
| 5.15 | 1.11 | 0.94 | 1.25 | 1.31 | 0.98 | 1.01 | 0.60 | 0.74 | 0.76 | 0.80 | 1.18 | 0.92 | 1.29 | 0.71 | 1.16 |
| 5.25 | 1.12 | 0.94 | 1.15 | 1.24 | 0.96 | 1.05 | 0.63 | 0.69 | 0.73 | 1.03 | 1.00 | 0.87 | 1.23 | 0.74 | 1.13 |
| 5.35 | 1.14 | 0.92 | 1.09 | 1.19 | 0.95 | 1.07 | 0.65 | 0.61 | 0.74 | 1.00 | 1.12 | 0.79 | 1.13 | 0.76 | 1.26 |
| 5.45 | 1.13 | 0.95 | 1.02 | 1.10 | 0.93 | 1.14 | 0.67 | 0.72 | 0.79 | 0.78 | 0.99 | 0.80 | 1.03 | 0.77 | 1.26 |
| 5.55 | 1.12 | 0.94 | 0.96 | 1.04 | 0.93 | 1.15 | 0.72 | 0.70 | 0.79 | 0.87 | 0.98 | 0.78 | 1.04 | 0.69 | 1.34 |
| 5.65 | 1.11 | 0.96 | 0.90 | 1.00 | 0.91 | 1.15 | 0.72 | 0.73 | 0.84 | 0.84 | 0.88 | 0.86 | 0.84 | 0.83 | 1.31 |
| 5.75 | 1.10 | 0.97 | 0.88 | 0.96 | 0.93 | 1.23 | 0.80 | 0.73 | 0.81 | 0.82 | 0.96 | 0.90 | 1.03 | 0.81 | 1.26 |
| 5.85 | 1.08 | 0.97 | 0.87 | 0.93 | 0.90 | 1.25 | 0.85 | 0.76 | 0.84 | 0.73 | 0.95 | 0.98 | 0.91 | 0.86 | 1.24 |
| 5.95 | 1.05 | 1.01 | 0.84 | 0.93 | 0.90 | 1.22 | 0.85 | 0.81 | 0.90 | 0.83 | 0.98 | 0.95 | 0.88 | 0.82 | 1.34 |

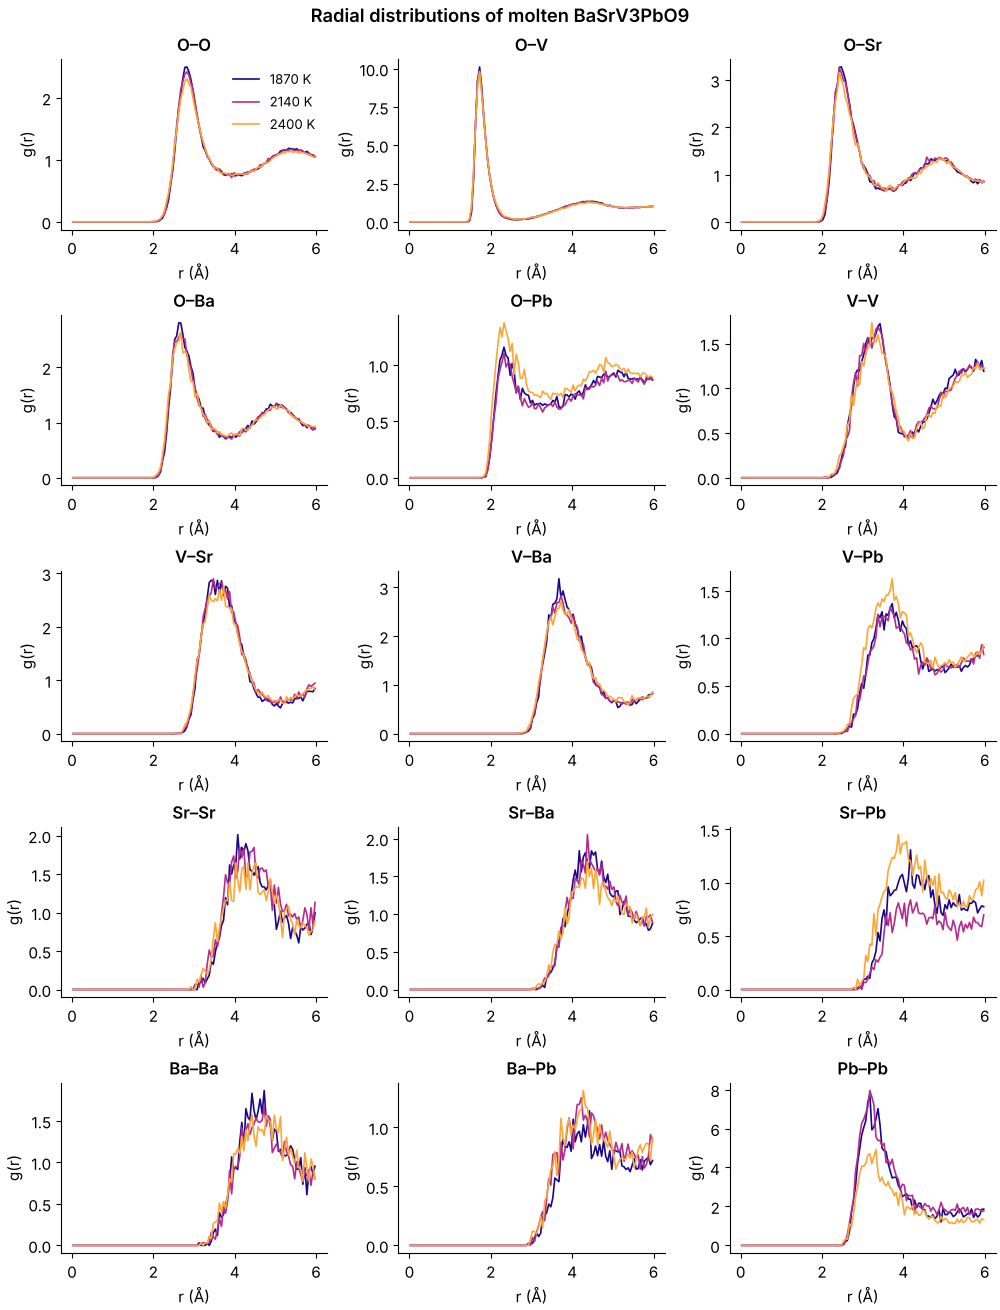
The radial distribution of each pair of elements in molten BaSrV3PbO9, at 1870, 2140 and 2400 K.

The number of neighbours is the integral of 4πr²ρ g(r) out to the minimum after the first peak, on the finer steps. A peak under 0.8 doesn't count, and a pair is left out unless g(r), smoothed, then falls to under 1 and under 0.6 of the peak within the range gathered.

| T (K) | Pair | Peak (Å) | Height | Minimum (Å) | Of the second round the first | Of the first round the second |
| --- | --- | --- | --- | --- | --- | --- |
| 1870 | O–O | 2.83 | 2.5 | 4.05 | 8.46 | 8.46 |
| 2140 | O–O | 2.83 | 2.4 | 3.95 | 7.89 | 7.89 |
| 2400 | O–O | 2.83 | 2.3 | 4.00 | 7.77 | 7.77 |
| 1870 | O–V | 1.73 | 10.1 | 2.65 | 1.41 | 4.23 |
| 2140 | O–V | 1.73 | 9.8 | 2.65 | 1.40 | 4.20 |
| 2400 | O–V | 1.73 | 9.8 | 2.65 | 1.38 | 4.13 |
| 1870 | O–Sr | 2.48 | 3.3 | 3.75 | 0.86 | 7.71 |
| 2140 | O–Sr | 2.43 | 3.3 | 3.60 | 0.79 | 7.12 |
| 2400 | O–Sr | 2.43 | 3.2 | 3.60 | 0.75 | 6.71 |
| 1870 | O–Ba | 2.62 | 2.8 | 3.85 | 0.91 | 8.18 |
| 2140 | O–Ba | 2.68 | 2.6 | 3.90 | 0.91 | 8.22 |
| 2400 | O–Ba | 2.68 | 2.6 | 3.80 | 0.83 | 7.48 |
| 1870 | O–Pb | 2.33 | 1.2 | 3.40 | 0.35 | 3.17 |
| 2140 | O–Pb | 2.33 | 1.1 | 3.30 | 0.30 | 2.68 |
| 2400 | O–Pb | 2.33 | 1.4 | 3.50 | 0.44 | 3.92 |
| 1870 | V–V | 3.43 | 1.7 | 4.15 | 2.48 | 2.48 |
| 2140 | V–V | 3.38 | 1.7 | 4.10 | 2.41 | 2.41 |
| 2400 | V–V | 3.23 | 1.7 | 4.15 | 2.35 | 2.35 |
| 1870 | V–Sr | 3.43 | 2.9 | 5.10 | 2.25 | 6.74 |
| 2140 | V–Sr | 3.48 | 2.9 | 5.00 | 2.20 | 6.61 |
| 2400 | V–Sr | 3.73 | 2.8 | 5.20 | 2.19 | 6.58 |
| 1870 | V–Ba | 3.68 | 3.2 | 5.20 | 2.43 | 7.29 |
| 2140 | V–Ba | 3.73 | 2.8 | 5.35 | 2.47 | 7.40 |
| 2400 | V–Ba | 3.73 | 2.7 | 5.35 | 2.42 | 7.27 |
| 1870 | V–Pb | 3.73 | 1.4 | 4.80 | 1.20 | 3.59 |
| 2140 | V–Pb | 3.68 | 1.3 | 4.85 | 1.17 | 3.50 |
| 2400 | V–Pb | 3.73 | 1.6 | 4.95 | 1.42 | 4.27 |
| 1870 | Sr–Sr | 4.08 | 2.0 | 5.60 | 2.32 | 2.32 |
| 2140 | Sr–Sr | 4.48 | 1.8 | 5.65 | 2.57 | 2.57 |
| 2400 | Sr–Sr | 4.53 | 1.6 | 5.85 | 2.48 | 2.48 |
| 2140 | Sr–Ba | 4.38 | 2.1 | 5.75 | 2.62 | 2.62 |
| 2400 | Sr–Ba | 4.38 | 1.7 | 5.70 | 2.32 | 2.32 |
| 2400 | Sr–Pb | 3.88 | 1.5 | 5.45 | 1.83 | 1.83 |
| 1870 | Ba–Ba | 4.73 | 1.9 | 5.80 | 2.55 | 2.55 |
| 2140 | Ba–Pb | 4.23 | 1.3 | 5.80 | 1.98 | 1.98 |
| 2400 | Ba–Pb | 4.28 | 1.3 | 5.15 | 1.29 | 1.29 |

## Diffusion

The mean squared displacement of O, in Å²:

| Time (ps) | 1870 K | 2140 K | 2400 K |
| --- | --- | --- | --- |
| 0.1 | 0.68 | 0.77 | 0.93 |
| 0.2 | 1.23 | 1.44 | 1.79 |
| 0.3 | 1.66 | 1.98 | 2.50 |
| 0.4 | 2.03 | 2.46 | 3.15 |
| 0.7 | 2.98 | 3.68 | 4.91 |
| 1.2 | 4.33 | 5.41 | 7.51 |
| 1.9 | 6.00 | 7.55 | 10.73 |
| 3.1 | 8.59 | 10.83 | 15.84 |
| 5.0 | 12.27 | 15.67 | 23.55 |
| 7.5 | 16.85 | 22.13 | 33.58 |
| 10.0 | 21.29 | 28.44 | 43.36 |
| 12.5 | 25.58 | 34.76 | 54.01 |
| 15.0 | 30.08 | 40.99 | 64.63 |
| 17.5 | 34.82 | 47.09 | 74.68 |
| 20.0 | 39.23 | 52.65 | 84.15 |

The mean squared displacement of V, in Å²:

| Time (ps) | 1870 K | 2140 K | 2400 K |
| --- | --- | --- | --- |
| 0.1 | 0.30 | 0.34 | 0.41 |
| 0.2 | 0.59 | 0.69 | 0.87 |
| 0.3 | 0.84 | 1.00 | 1.28 |
| 0.4 | 1.05 | 1.27 | 1.67 |
| 0.7 | 1.59 | 1.99 | 2.73 |
| 1.2 | 2.34 | 3.02 | 4.41 |
| 1.9 | 3.32 | 4.39 | 6.59 |
| 3.1 | 4.95 | 6.64 | 10.28 |
| 5.0 | 7.51 | 10.11 | 16.26 |
| 7.5 | 11.15 | 15.10 | 24.37 |
| 10.0 | 14.98 | 19.80 | 32.38 |
| 12.5 | 18.69 | 24.36 | 41.05 |
| 15.0 | 22.68 | 28.98 | 49.60 |
| 17.5 | 26.79 | 33.68 | 57.66 |
| 20.0 | 30.66 | 38.02 | 65.97 |

The mean squared displacement of Sr, in Å²:

| Time (ps) | 1870 K | 2140 K | 2400 K |
| --- | --- | --- | --- |
| 0.1 | 0.37 | 0.42 | 0.49 |
| 0.2 | 0.83 | 0.97 | 1.18 |
| 0.3 | 1.15 | 1.39 | 1.72 |
| 0.4 | 1.41 | 1.73 | 2.17 |
| 0.7 | 2.06 | 2.66 | 3.39 |
| 1.2 | 2.97 | 4.02 | 5.27 |
| 1.9 | 4.14 | 5.75 | 7.89 |
| 3.1 | 6.17 | 8.70 | 12.20 |
| 5.0 | 9.35 | 13.28 | 19.54 |
| 7.5 | 13.69 | 18.96 | 28.51 |
| 10.0 | 18.09 | 24.36 | 36.85 |
| 12.5 | 21.83 | 30.56 | 44.35 |
| 15.0 | 25.38 | 35.90 | 52.57 |
| 17.5 | 29.46 | 41.43 | 62.44 |
| 20.0 | 33.59 | 46.55 | 71.84 |

The mean squared displacement of Ba, in Å²:

| Time (ps) | 1870 K | 2140 K | 2400 K |
| --- | --- | --- | --- |
| 0.1 | 0.27 | 0.31 | 0.36 |
| 0.2 | 0.74 | 0.86 | 1.01 |
| 0.3 | 1.11 | 1.33 | 1.59 |
| 0.4 | 1.37 | 1.70 | 2.08 |
| 0.7 | 1.91 | 2.58 | 3.31 |
| 1.2 | 2.63 | 3.77 | 5.09 |
| 1.9 | 3.53 | 5.33 | 7.50 |
| 3.1 | 5.12 | 7.85 | 11.28 |
| 5.0 | 7.40 | 11.52 | 17.18 |
| 7.5 | 10.53 | 16.17 | 24.91 |
| 10.0 | 13.19 | 20.84 | 31.77 |
| 12.5 | 16.41 | 24.47 | 39.05 |
| 15.0 | 19.33 | 28.05 | 47.35 |
| 17.5 | 21.89 | 31.47 | 54.73 |
| 20.0 | 25.40 | 34.77 | 62.46 |

The mean squared displacement of Pb, in Å²:

| Time (ps) | 1870 K | 2140 K | 2400 K |
| --- | --- | --- | --- |
| 0.1 | 0.21 | 0.23 | 0.26 |
| 0.2 | 0.67 | 0.74 | 0.86 |
| 0.3 | 1.20 | 1.32 | 1.58 |
| 0.4 | 1.73 | 1.91 | 2.32 |
| 0.7 | 3.19 | 3.60 | 4.49 |
| 1.2 | 5.28 | 6.04 | 7.79 |
| 1.9 | 7.85 | 9.07 | 12.00 |
| 3.1 | 12.05 | 13.96 | 18.57 |
| 5.0 | 18.34 | 21.24 | 28.31 |
| 7.5 | 26.28 | 29.20 | 40.72 |
| 10.0 | 33.58 | 36.92 | 53.31 |
| 12.5 | 40.74 | 43.49 | 64.82 |
| 15.0 | 47.97 | 49.84 | 77.22 |
| 17.5 | 53.83 | 54.91 | 87.58 |
| 20.0 | 60.10 | 61.47 | 97.15 |

D is a sixth of the slope between a tenth and four tenths of the run, with an error from resampling the atoms. The table has it in 10⁻⁵ cm²/s, which is a tenth of an Å²/ps.

| Element | 1870 K | 2140 K | 2400 K |
| --- | --- | --- | --- |
| O | 2.99 ± 0.15 | 4.13 ± 0.21 | 6.79 ± 0.30 |
| V | 2.58 ± 0.21 | 3.10 ± 0.24 | 5.55 ± 0.36 |
| Sr | 2.66 ± 0.28 | 3.72 ± 0.46 | 5.73 ± 0.83 |
| Ba | 1.97 ± 0.42 | 2.56 ± 0.34 | 5.03 ± 0.56 |
| Pb | 4.64 ± 0.45 | 4.41 ± 0.46 | 7.72 ± 1.20 |

## Ionic conductivity

If the ions moved independently with their nominal charges, σ would be Σ N q² D / (V kT), which is 16.02 S/cm when q is in e, D in Å²/ps, V in Å³ and kT in eV. At 1870 K that is 16.02 × (216 × 2² × 0.2991 + 72 × 4² × 0.2582 + 24 × 2² × 0.2656 + 24 × 2² × 0.1973 + 24 × 2² × 0.4638)/(6878 × 0.1611) = 9.32 S/cm. Ions that are bound in a complex move together and carry less. So the second value uses the growth of the squared total dipole, Σ q r, between 1 and 3 ps, in the place of 6 t Σ N q² D. Its error is from five blocks.

| T (K) | Independent (S/cm) | Dipole's growth over 6 t V (e²/Å ps) | Together (S/cm) |
| --- | --- | --- | --- |
| 1870 | 9.32 ± 0.41 | 5.75e-2 ± 1.07e-2 | 5.72 ± 1.07 |
| 2140 | 10.17 ± 0.42 | 5.97e-2 ± 2.07e-2 | 5.19 ± 1.80 |
| 2400 | 15.11 ± 0.55 | 8.57e-2 ± 1.31e-2 | 6.64 ± 1.01 |

## Viscosity

The viscosity is V/kT times the integral of a shear stress's correlation with itself. Five independent shear stresses were followed, each in two halves of the run, and the error is the standard error of those ten. The table has the integral in mPa s against its upper limit.

| Limit (ps) | 1870 K | 2140 K | 2400 K |
| --- | --- | --- | --- |
| 0.2 | 1.97 ± 0.14 | 1.55 ± 0.07 | 1.32 ± 0.09 |
| 0.4 | 2.59 ± 0.22 | 2.00 ± 0.15 | 1.60 ± 0.14 |
| 0.6 | 2.94 ± 0.26 | 2.32 ± 0.21 | 1.64 ± 0.17 |
| 0.8 | 3.24 ± 0.31 | 2.49 ± 0.27 | 1.67 ± 0.18 |
| 1.0 | 3.45 ± 0.38 | 2.64 ± 0.30 | 1.59 ± 0.20 |
| 1.2 | 3.56 ± 0.44 | 2.73 ± 0.33 | 1.63 ± 0.22 |
| 1.4 | 3.78 ± 0.48 | 2.87 ± 0.37 | 1.73 ± 0.26 |
| 1.6 | 3.95 ± 0.53 | 2.94 ± 0.43 | 1.88 ± 0.28 |
| 1.8 | 4.17 ± 0.60 | 3.00 ± 0.45 | 1.98 ± 0.31 |
| 2.0 | 4.24 ± 0.65 | 3.06 ± 0.49 | 2.02 ± 0.35 |
| 2.2 | 4.34 ± 0.72 | 3.11 ± 0.52 | 2.10 ± 0.39 |
| 2.4 | 4.39 ± 0.77 | 3.22 ± 0.52 | 2.21 ± 0.40 |
| 2.6 | 4.46 ± 0.87 | 3.29 ± 0.55 | 2.22 ± 0.41 |
| 2.8 | 4.43 ± 0.97 | 3.25 ± 0.54 | 2.20 ± 0.42 |
| 3.0 | 4.25 ± 1.01 | 3.27 ± 0.57 | 2.23 ± 0.43 |
| 3.2 | 4.16 ± 1.08 | 3.05 ± 0.60 | 2.20 ± 0.50 |
| 3.4 | 4.05 ± 1.18 | 2.92 ± 0.62 | 2.30 ± 0.54 |
| 3.6 | 4.09 ± 1.29 | 2.68 ± 0.61 | 2.39 ± 0.53 |
| 3.8 | 4.16 ± 1.39 | 2.58 ± 0.60 | 2.37 ± 0.52 |
| 4.0 | 4.21 ± 1.41 | 2.44 ± 0.57 | 2.29 ± 0.52 |

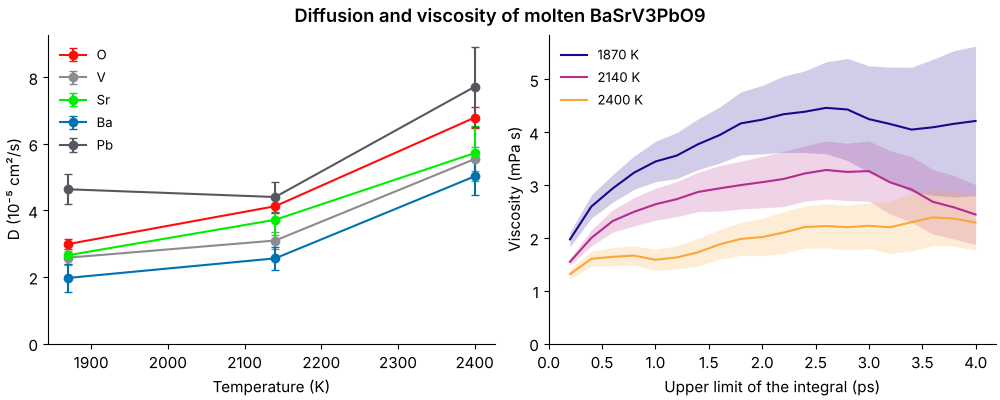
Each element's diffusion coefficient in molten BaSrV3PbO9 against temperature (left), and the Green–Kubo integral of its shear stress with its standard error (right). Its noise grows with the limit, so a viscosity is read from the first stretch that rises by under 15%, if there is one, and leaves out any later drift.

Noise grows with the limit, so the value taken is the mean over the first stretch, from 0.6, 1, 1.4 or 2 ps to twice that, in which the integral rises by under 15%. Half that stretch's change is added to its error in quadrature. Failing such a stretch the last is used, and gives only a lower limit if the rise is larger than the error. At 1870 K it is 4.25 ± 1.03 mPa s, from 2 to 4 ps. At 2140 K it is 3.09 ± 0.52 mPa s, from 1.4 to 2.8 ps. At 2400 K it is 1.63 ± 0.19 mPa s, from 0.6 to 1.2 ps.
